# Powder patterns and thermal motion: K2CrPdO5, polymorph S43

DFT here is VASP in r²SCAN+rVV10.

The nominal charges in K2CrPdO5 are K +1, Cr +6, Pd +2 and O -2.

The phonons here are calculated in the learned interatomic potential that was used for the structure search.

A powder pattern is how a laboratory would recognise the phase. The lines' places follow from the cell by Bragg's law, λ = 2d sin θ, and their strengths from the structure factor F = Σ f·exp(−2π² g·U·g)·exp(2πi g·r), summed over the atoms. Here g is the reciprocal vector of length 1/d, r an atom's place, U its tensor of mean square displacements, and f its scattering strength. For X-rays f starts at the atomic number and falls with sin θ/λ, and for neutrons it's a fixed length, which doesn't grow with the atomic number. Both come from standard tables for neutral, natural atoms. The wavelength is set to λ = 1.5406 Å (copper Kα₁) throughout.

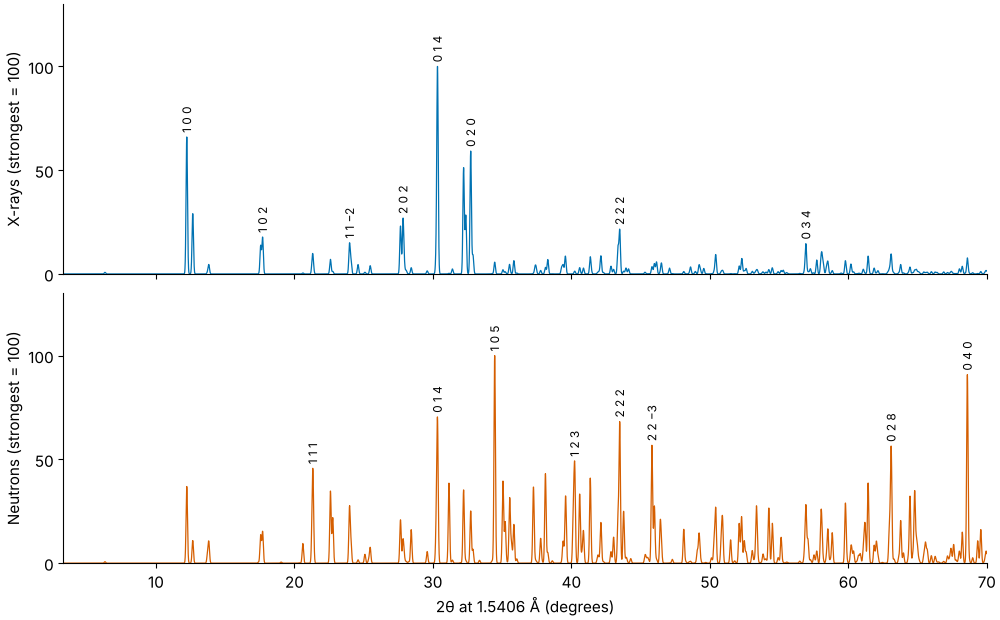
The calculated powder pattern of S43, for X-rays (top) and neutrons (bottom). Lines are given a full width of 0.12°, and some strong peaks are labelled, in the conventional cell of S43, by the reflection that adds the most at their top.

## Polymorph S43

DFT's static cell, in P2_1/m, has a = 7.180, b = 5.441 and c = 13.857 Å, with α = 90.0°, β = 90.5° and γ = 90.0°. The thermal strain comes from the learned potential's phonons in twelve strained cells. To first order it is the elastic compliance times Σ E·γ/V, where E is a mode's energy with its zero-point part, γ its Grüneisen tensor and V the volume. At 300 K that gives 0.74%, 0.51% and 0.86% along a, b and c. The cell then has a = 7.234, b = 5.468 and c = 13.977 Å, with α = 90.0°, β = 90.5° and γ = 90.0°, which is 2.1% larger in volume. The fractional coordinates are left as DFT's.

### Thermal motion

An atom of mass m has U = Σ E·e·e*/(m·ω²), averaged over the mesh's wave vectors and summed over the branches, where E is a mode's energy with its zero-point part and e the atom's part of its eigenvector. These come from the learned potential's harmonic phonons, on a mesh of 12×8×4. A finite mesh misses a little of the longest waves' motion. At 300 K the distinct sites have the following, in Å², with B = 8π²U for the mean.

| Element and Wyckoff letter | x | y | z | Least U | Middle | Greatest | Mean U | B |
| --- | --- | --- | --- | --- | --- | --- | --- | --- |
| O e | 0.0085 | 0.2500 | 0.0908 | 0.0071 | 0.0257 | 0.0376 | 0.0235 | 1.85 |
| O e | 0.0597 | 0.2500 | 0.6646 | 0.0123 | 0.0259 | 0.0277 | 0.0220 | 1.73 |
| O e | 0.1408 | 0.2500 | 0.4779 | 0.0086 | 0.0241 | 0.0354 | 0.0227 | 1.79 |
| O e | 0.6913 | 0.2500 | 0.9833 | 0.0117 | 0.0215 | 0.0495 | 0.0276 | 2.18 |
| O f | 0.6522 | 0.5010 | 0.7504 | 0.0072 | 0.0109 | 0.0176 | 0.0119 | 0.94 |
| O f | 0.6398 | 0.0005 | 0.4010 | 0.0082 | 0.0177 | 0.0322 | 0.0194 | 1.53 |
| O f | 0.7082 | 0.4979 | 0.1504 | 0.0083 | 0.0219 | 0.0455 | 0.0252 | 1.99 |
| K e | 0.9402 | 0.2500 | 0.8450 | 0.0143 | 0.0145 | 0.0200 | 0.0163 | 1.29 |
| K e | 0.9833 | 0.7500 | 0.6969 | 0.0130 | 0.0180 | 0.0303 | 0.0204 | 1.61 |
| K e | 0.7172 | 0.2500 | 0.5744 | 0.0148 | 0.0166 | 0.0186 | 0.0167 | 1.31 |
| K e | 0.3555 | 0.2500 | 0.0747 | 0.0088 | 0.0208 | 0.0237 | 0.0177 | 1.40 |
| Cr e | 0.2195 | 0.7500 | 0.9072 | 0.0063 | 0.0081 | 0.0111 | 0.0085 | 0.67 |
| Cr e | 0.2301 | 0.2500 | 0.5864 | 0.0074 | 0.0078 | 0.0116 | 0.0089 | 0.71 |
| Pd e | 0.5236 | 0.7500 | 0.2048 | 0.0056 | 0.0090 | 0.0104 | 0.0084 | 0.66 |
| Pd e | 0.5069 | 0.7500 | 0.6801 | 0.0059 | 0.0086 | 0.0102 | 0.0082 | 0.65 |

| T (K) | Mean U of O | Mean U of K | Mean U of Cr | Mean U of Pd |
| --- | --- | --- | --- | --- |
| 0 | 0.0049 | 0.0038 | 0.0017 | 0.0014 |
| 100 | 0.0085 | 0.0068 | 0.0034 | 0.0031 |
| 200 | 0.0145 | 0.0121 | 0.0060 | 0.0056 |
| 300 | 0.0209 | 0.0178 | 0.0087 | 0.0083 |
| 400 | 0.0274 | 0.0235 | 0.0115 | 0.0110 |
| 600 | 0.0406 | 0.0350 | 0.0171 | 0.0164 |
| 900 | 0.0606 | 0.0524 | 0.0255 | 0.0246 |

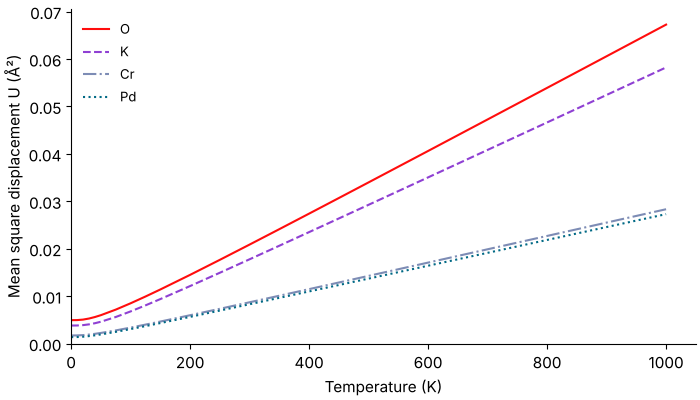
The harmonic mean square displacement along one direction in S43, averaged over directions and over each element's atoms. What remains at 0 K is zero-point motion.

### The strongest X-ray line, worked through

For 0 1 4, d = 2.9443 Å, so 2θ = 30.33° and sin θ/λ = 0.1698 per Å. Each element's sum is over its atoms in the calculated cell of 36, and holds their phases and thermal factors.

| Element | f (electrons) | Sum, real part | Imaginary part |
| --- | --- | --- | --- |
| O | 6.14 | −2.081 | 0.000 |
| K | 14.64 | 6.851 | 0.000 |
| Cr | 19.32 | 3.034 | 0.000 |
| Pd | 39.15 | 3.705 | 0.000 |

Adding f times each sum gives |F| = 291.2 electrons. The line's strength is |F|² times the number of equivalent reflections, 4, times the Lorentz and polarisation factor (1 + cos²2θ)/(sin²θ·cos θ) = 26.4. Neutrons have the same form without the factor 1 + cos²2θ.

### Lines

From 2θ = 3.1° to 70°, 202 distinct reflections reach 1% of the strongest for X-rays or for neutrons. These are the 150 strongest. Reflections that overlap are listed apart.

| h k l | d (Å) | 2θ (°) | Equivalents | X-ray F (electrons) | X-ray strength (strongest = 100) | Neutron F (fm) | Neutron strength (strongest = 100) |
| --- | --- | --- | --- | --- | --- | --- | --- |
| 1 0 0 | 7.2336 | 12.23 | 2 | 135.0 | 70.5 | 21.7 | 36.9 |
| 0 0 2 | 6.9880 | 12.66 | 2 | 92.8 | 31.1 | 12.2 | 10.9 |
| 1 0 −1 | 6.4451 | 13.73 | 2 | 17.1 | 0.9 | 8.3 | 4.3 |
| 1 0 1 | 6.4034 | 13.82 | 2 | 39.4 | 4.7 | 12.5 | 9.7 |
| 1 0 −2 | 5.0460 | 17.56 | 2 | 88.2 | 14.4 | 18.7 | 13.4 |
| 1 0 2 | 5.0060 | 17.70 | 2 | 101.3 | 18.7 | 20.0 | 15.1 |
| 0 1 2 | 4.3064 | 20.61 | 4 | 14.1 | 0.5 | 13.0 | 9.5 |
| 1 1 −1 | 4.1697 | 21.29 | 4 | 52.7 | 6.9 | 21.5 | 24.5 |
| 1 1 1 | 4.1583 | 21.35 | 4 | 47.3 | 5.5 | 23.7 | 29.4 |
| 1 0 −3 | 3.9310 | 22.60 | 2 | 82.7 | 7.5 | 38.4 | 34.6 |
| 1 0 3 | 3.9026 | 22.77 | 2 | 35.0 | 1.3 | 30.7 | 21.8 |
| 1 1 −2 | 3.7083 | 23.98 | 4 | 88.5 | 15.2 | 25.2 | 26.5 |
| 1 1 2 | 3.6924 | 24.08 | 4 | 57.8 | 6.4 | 14.9 | 9.2 |
| 2 0 0 | 3.6168 | 24.59 | 2 | 72.5 | 4.8 | 9.0 | 1.6 |
| 0 1 3 | 3.5462 | 25.09 | 4 | 22.2 | 0.9 | 10.5 | 4.3 |
| 0 0 4 | 3.4940 | 25.47 | 2 | 70.5 | 4.2 | 19.9 | 7.4 |
| 2 0 −2 | 3.2226 | 27.66 | 2 | 185.2 | 24.6 | 36.2 | 20.8 |
| 2 0 2 | 3.2017 | 27.84 | 2 | 197.6 | 27.6 | 26.5 | 11.1 |
| 1 1 −3 | 3.1918 | 27.93 | 4 | 56.7 | 4.5 | 9.6 | 2.9 |
| 1 0 4 | 3.1365 | 28.43 | 2 | 68.8 | 3.2 | 32.6 | 16.1 |
| 2 1 0 | 3.0166 | 29.59 | 4 | 35.6 | 1.6 | 14.1 | 5.6 |
| 2 1 −1 | 2.9528 | 30.24 | 4 | 91.6 | 10.0 | 25.3 | 17.3 |
| 2 1 1 | 2.9447 | 30.33 | 4 | 62.4 | 4.6 | 19.0 | 9.7 |
| 0 1 4 | 2.9443 | 30.33 | 4 | 291.2 | 100.0 | 46.0 | 56.6 |
| 2 0 −3 | 2.8680 | 31.16 | 2 | 24.1 | 0.3 | 55.0 | 38.5 |
| 2 1 −2 | 2.7763 | 32.22 | 4 | 229.5 | 54.6 | 38.4 | 35.3 |
| 2 1 2 | 2.7629 | 32.38 | 4 | 170.9 | 29.9 | 7.1 | 1.2 |
| 0 2 0 | 2.7341 | 32.73 | 2 | 308.4 | 47.6 | 40.6 | 19.2 |
| 1 1 −4 | 2.7334 | 32.74 | 4 | 125.3 | 15.7 | 16.0 | 6.0 |
| 1 1 4 | 2.7207 | 32.89 | 4 | 98.1 | 9.5 | 16.9 | 6.6 |
| 1 0 5 | 2.6004 | 34.46 | 2 | 116.7 | 6.1 | 97.4 | 100.0 |
| 1 2 0 | 2.5575 | 35.06 | 4 | 50.1 | 2.2 | 43.9 | 39.4 |
| 0 2 2 | 2.5461 | 35.22 | 4 | 36.4 | 1.1 | 31.1 | 19.6 |
| 2 1 3 | 2.5245 | 35.53 | 4 | 73.6 | 4.5 | 26.9 | 14.5 |
| 2 0 −4 | 2.5230 | 35.55 | 2 | 32.2 | 0.4 | 41.8 | 17.4 |
| 1 2 1 | 2.5145 | 35.68 | 4 | 0.6 | 0.0 | 21.2 | 8.9 |
| 2 0 4 | 2.5030 | 35.85 | 2 | 129.2 | 6.9 | 43.6 | 18.6 |
| 3 0 0 | 2.4112 | 37.26 | 2 | 26.3 | 0.3 | 63.3 | 36.6 |
| 1 2 −2 | 2.4039 | 37.38 | 4 | 64.0 | 3.1 | 6.4 | 0.7 |
| 1 2 2 | 2.3995 | 37.45 | 4 | 61.7 | 2.8 | 7.1 | 0.9 |
| 3 0 −1 | 2.3793 | 37.78 | 2 | 70.4 | 1.8 | 36.5 | 11.9 |
| 1 1 −5 | 2.3586 | 38.12 | 4 | 62.1 | 2.8 | 43.5 | 33.2 |
| 0 2 3 | 2.3580 | 38.13 | 4 | 29.2 | 0.6 | 23.9 | 10.0 |
| 1 1 5 | 2.3484 | 38.30 | 4 | 102.3 | 7.4 | 17.0 | 5.0 |
| 2 1 −4 | 2.2909 | 39.30 | 4 | 69.1 | 3.2 | 4.5 | 0.3 |
| 3 0 −2 | 2.2849 | 39.40 | 2 | 114.9 | 4.4 | 35.6 | 10.5 |
| 2 1 4 | 2.2759 | 39.57 | 4 | 116.9 | 9.0 | 35.0 | 20.0 |
| 3 0 2 | 2.2738 | 39.60 | 2 | 24.1 | 0.2 | 42.4 | 14.7 |
| 1 2 −3 | 2.2446 | 40.14 | 4 | 2.9 | 0.0 | 40.0 | 25.6 |
| 1 2 3 | 2.2392 | 40.24 | 4 | 47.6 | 1.4 | 52.9 | 44.6 |
| 1 0 −6 | 2.2224 | 40.56 | 2 | 21.2 | 0.1 | 20.9 | 3.4 |
| 2 0 −5 | 2.2203 | 40.60 | 2 | 100.5 | 3.1 | 62.6 | 30.7 |
| 1 0 6 | 2.2121 | 40.76 | 2 | 0.2 | 0.0 | 23.4 | 4.3 |
| 3 1 0 | 2.2062 | 40.87 | 4 | 69.9 | 3.0 | 31.5 | 15.4 |
| 2 2 0 | 2.1810 | 41.36 | 4 | 118.8 | 8.4 | 51.9 | 40.8 |
| 2 2 1 | 2.1534 | 41.92 | 4 | 12.2 | 0.1 | 14.6 | 3.1 |
| 0 1 6 | 2.1430 | 42.13 | 4 | 126.9 | 9.2 | 36.4 | 19.4 |
| 3 1 −2 | 2.1083 | 42.86 | 4 | 85.0 | 4.0 | 19.7 | 5.5 |
| 3 1 2 | 2.0995 | 43.05 | 4 | 65.8 | 2.4 | 29.8 | 12.5 |
| 2 2 −2 | 2.0848 | 43.37 | 4 | 157.8 | 13.4 | 39.3 | 21.5 |
| 2 2 2 | 2.0792 | 43.49 | 4 | 204.4 | 22.3 | 69.5 | 67.0 |
| 1 2 −4 | 2.0665 | 43.77 | 4 | 51.7 | 1.4 | 42.6 | 24.9 |
| 3 1 −3 | 1.9996 | 45.32 | 4 | 42.8 | 0.9 | 15.8 | 3.2 |
| 2 2 −3 | 1.9789 | 45.82 | 4 | 82.3 | 3.2 | 66.5 | 56.0 |
| 2 2 3 | 1.9717 | 45.99 | 4 | 106.0 | 5.3 | 46.7 | 27.4 |
| 2 0 −6 | 1.9655 | 46.15 | 2 | 162.5 | 6.2 | 16.9 | 1.8 |
| 0 2 5 | 1.9545 | 46.42 | 4 | 37.0 | 0.6 | 39.2 | 19.0 |
| 2 0 6 | 1.9513 | 46.50 | 2 | 154.8 | 5.5 | 32.9 | 6.7 |
| 1 0 −7 | 1.9286 | 47.08 | 2 | 116.3 | 3.0 | 4.7 | 0.1 |
| 1 2 −5 | 1.8895 | 48.12 | 4 | 53.9 | 1.2 | 37.4 | 16.3 |
| 3 1 −4 | 1.8716 | 48.61 | 4 | 92.7 | 3.6 | 8.7 | 0.9 |
| 2 2 −4 | 1.8542 | 49.09 | 4 | 9.9 | 0.0 | 22.8 | 5.8 |
| 2 1 −6 | 1.8496 | 49.22 | 4 | 105.5 | 4.5 | 35.3 | 14.0 |
| 1 1 7 | 1.8122 | 50.31 | 4 | 58.1 | 1.3 | 31.7 | 10.9 |
| 3 2 0 | 1.8084 | 50.42 | 4 | 116.0 | 5.1 | 47.9 | 24.8 |
| 4 0 0 | 1.8084 | 50.42 | 2 | 157.2 | 4.7 | 13.7 | 1.0 |
| 4 0 −1 | 1.7953 | 50.82 | 2 | 48.5 | 0.4 | 33.3 | 5.9 |
| 3 2 −1 | 1.7948 | 50.83 | 4 | 47.1 | 0.8 | 22.1 | 5.2 |
| 3 2 1 | 1.7921 | 50.91 | 4 | 20.7 | 0.2 | 42.1 | 18.8 |
| 0 2 6 | 1.7731 | 51.50 | 4 | 23.0 | 0.2 | 32.8 | 11.2 |
| 1 3 −1 | 1.7539 | 52.10 | 4 | 36.1 | 0.5 | 19.4 | 3.9 |
| 2 0 −7 | 1.7539 | 52.11 | 2 | 36.5 | 0.2 | 29.4 | 4.4 |
| 3 2 −2 | 1.7533 | 52.12 | 4 | 91.8 | 3.0 | 26.5 | 7.2 |
| 1 3 1 | 1.7531 | 52.13 | 4 | 30.5 | 0.3 | 19.9 | 4.0 |
| 3 2 2 | 1.7482 | 52.29 | 4 | 90.0 | 2.8 | 43.4 | 19.1 |
| 4 0 2 | 1.7474 | 52.31 | 2 | 121.3 | 2.6 | 26.8 | 3.6 |
| 0 0 8 | 1.7470 | 52.33 | 2 | 129.5 | 2.9 | 1.2 | 0.0 |
| 2 0 7 | 1.7421 | 52.48 | 2 | 94.5 | 1.6 | 46.0 | 10.7 |
| 3 1 −5 | 1.7380 | 52.62 | 4 | 89.4 | 2.8 | 22.6 | 5.1 |
| 1 2 −6 | 1.7245 | 53.06 | 4 | 54.4 | 1.0 | 23.1 | 5.3 |
| 2 2 5 | 1.7155 | 53.36 | 4 | 22.5 | 0.2 | 47.4 | 22.0 |
| 1 3 −2 | 1.7143 | 53.40 | 4 | 67.4 | 1.5 | 23.0 | 5.2 |
| 1 0 −8 | 1.7013 | 53.84 | 2 | 70.3 | 0.8 | 29.7 | 4.3 |
| 3 2 −3 | 1.6893 | 54.26 | 4 | 79.2 | 2.0 | 52.3 | 26.1 |
| 3 0 −6 | 1.6820 | 54.51 | 2 | 118.3 | 2.2 | 62.9 | 18.8 |
| 0 1 8 | 1.6641 | 55.15 | 4 | 73.7 | 1.7 | 35.9 | 12.0 |
| 2 3 −1 | 1.6174 | 56.88 | 4 | 63.6 | 1.2 | 25.5 | 5.8 |
| 0 3 4 | 1.6160 | 56.93 | 4 | 216.1 | 13.5 | 46.9 | 19.5 |
| 4 1 −3 | 1.6150 | 56.98 | 4 | 62.3 | 1.1 | 19.8 | 3.5 |
| 0 2 7 | 1.6124 | 57.07 | 4 | 36.5 | 0.4 | 32.0 | 9.0 |
| 4 0 4 | 1.6008 | 57.53 | 2 | 8.1 | 0.0 | 29.0 | 3.7 |
| 3 1 6 | 1.5960 | 57.72 | 4 | 69.5 | 1.4 | 19.4 | 3.3 |
| 2 2 −6 | 1.5959 | 57.72 | 4 | 144.0 | 5.8 | 17.3 | 2.6 |
| 2 2 6 | 1.5883 | 58.02 | 4 | 145.3 | 5.9 | 48.5 | 20.2 |
| 2 3 −2 | 1.5865 | 58.09 | 4 | 171.8 | 8.2 | 37.3 | 11.9 |
| 2 3 2 | 1.5840 | 58.19 | 4 | 131.0 | 4.7 | 10.3 | 0.9 |
| 1 2 −7 | 1.5759 | 58.52 | 4 | 126.4 | 4.4 | 40.2 | 13.7 |
| 2 0 8 | 1.5682 | 58.84 | 2 | 113.3 | 1.7 | 59.0 | 14.6 |
| 4 1 −4 | 1.5456 | 59.79 | 4 | 160.9 | 6.7 | 58.1 | 27.7 |
| 3 0 −7 | 1.5439 | 59.86 | 2 | 46.7 | 0.3 | 28.2 | 3.3 |
| 4 1 4 | 1.5364 | 60.18 | 4 | 136.0 | 4.7 | 26.6 | 5.8 |
| 2 3 3 | 1.5349 | 60.25 | 4 | 53.2 | 0.7 | 24.3 | 4.8 |
| 3 0 7 | 1.5318 | 60.38 | 2 | 91.7 | 1.1 | 37.6 | 5.7 |
| 4 0 −5 | 1.5239 | 60.73 | 2 | 39.5 | 0.2 | 29.0 | 3.4 |
| 1 0 −9 | 1.5208 | 60.86 | 2 | 24.1 | 0.1 | 32.9 | 4.3 |
| 1 0 9 | 1.5158 | 61.08 | 2 | 113.3 | 1.6 | 30.5 | 3.7 |
| 3 2 5 | 1.5142 | 61.16 | 4 | 24.6 | 0.1 | 32.0 | 8.1 |
| 4 0 5 | 1.5129 | 61.22 | 2 | 47.4 | 0.3 | 60.4 | 14.5 |
| 4 2 0 | 1.5083 | 61.42 | 4 | 172.8 | 7.3 | 63.4 | 31.7 |
| 2 1 8 | 1.5075 | 61.46 | 4 | 98.1 | 2.4 | 33.3 | 8.7 |
| 4 2 1 | 1.4985 | 61.87 | 4 | 111.5 | 3.0 | 33.1 | 8.6 |
| 1 3 −5 | 1.4952 | 62.02 | 4 | 38.7 | 0.4 | 35.0 | 9.5 |
| 3 1 7 | 1.4751 | 62.96 | 4 | 93.8 | 2.0 | 44.7 | 15.2 |
| 2 3 4 | 1.4734 | 63.04 | 4 | 88.0 | 1.8 | 29.9 | 6.8 |
| 4 2 2 | 1.4724 | 63.09 | 4 | 127.5 | 3.7 | 57.0 | 24.6 |
| 0 2 8 | 1.4721 | 63.10 | 4 | 154.6 | 5.5 | 60.4 | 27.6 |
| 4 1 5 | 1.4581 | 63.78 | 4 | 146.5 | 4.8 | 52.3 | 20.4 |
| 3 3 0 | 1.4540 | 63.98 | 4 | 48.9 | 0.5 | 25.8 | 4.9 |
| 5 0 0 | 1.4467 | 64.34 | 2 | 70.3 | 0.5 | 27.8 | 2.8 |
| 1 2 −8 | 1.4445 | 64.45 | 4 | 123.8 | 3.4 | 66.0 | 32.0 |
| 5 0 −1 | 1.4402 | 64.67 | 2 | 21.6 | 0.1 | 31.1 | 3.5 |
| 4 2 −3 | 1.4378 | 64.79 | 4 | 84.6 | 1.6 | 66.7 | 32.5 |
| 0 3 6 | 1.4355 | 64.91 | 4 | 99.1 | 2.1 | 34.8 | 8.8 |
| 4 0 −6 | 1.4340 | 64.98 | 2 | 61.7 | 0.4 | 41.7 | 6.3 |
| 2 0 9 | 1.4228 | 65.56 | 2 | 37.8 | 0.2 | 33.9 | 4.1 |
| 3 3 2 | 1.4222 | 65.59 | 4 | 48.4 | 0.5 | 26.6 | 5.1 |
| 3 0 −8 | 1.4201 | 65.70 | 2 | 89.7 | 0.8 | 41.0 | 6.0 |
| 5 0 2 | 1.4144 | 65.99 | 2 | 106.4 | 1.2 | 31.8 | 3.6 |
| 5 1 −1 | 1.3927 | 67.16 | 4 | 60.8 | 0.7 | 22.2 | 3.4 |
| 4 2 −4 | 1.3882 | 67.41 | 4 | 63.7 | 0.8 | 30.8 | 6.5 |
| 5 0 −3 | 1.3848 | 67.60 | 2 | 3.7 | 0.0 | 34.8 | 4.2 |
| 2 1 −9 | 1.3844 | 67.61 | 4 | 38.1 | 0.3 | 26.6 | 4.9 |
| 4 1 6 | 1.3771 | 68.02 | 4 | 112.1 | 2.5 | 27.5 | 5.2 |
| 5 1 −2 | 1.3734 | 68.23 | 4 | 136.8 | 3.6 | 46.5 | 14.7 |
| 0 4 0 | 1.3670 | 68.59 | 2 | 273.7 | 7.2 | 155.4 | 81.4 |
| 2 2 −8 | 1.3667 | 68.61 | 4 | 74.6 | 1.1 | 38.2 | 9.8 |
| 0 1 10 | 1.3541 | 69.34 | 4 | 35.4 | 0.2 | 40.3 | 10.8 |
| 0 2 9 | 1.3503 | 69.57 | 4 | 81.4 | 1.2 | 49.4 | 16.2 |
| 3 2 −7 | 1.3443 | 69.92 | 4 | 13.7 | 0.0 | 22.1 | 3.2 |
| 1 4 0 | 1.3433 | 69.98 | 4 | 85.2 | 1.3 | 23.4 | 3.6 |

## Limits

As a test, six supercells were drawn from the harmonic phonons' own distribution of displacements, with zero-point motion. This is the rms force that the harmonic constants miss in them, as a share of the whole, at the first of 100, 300 and 600 K where it passes 40%. The test's supercell is smaller than the phonons', and has harmonic constants of its own. A large share need not shift an element's mean frequency much.

| T (K) | All atoms of S43 | O | K | Cr | Pd |
| --- | --- | --- | --- | --- | --- |
| 300 | 33% | 39% | 41% | 25% | 23% |
| 600 | 50% | 58% | 56% | 38% | 29% |

Texture, absorption, anomalous scattering and diffuse scattering are left out. In S43 50% of the rms force at 600 K isn't harmonic, so its values at that temperature and above are rough. For K in S43 41% of the rms force isn't harmonic at 300 K, so that element's motion is rough from there. No separate long-range electric term is added to the phonons, so the splitting of longitudinal from transverse optical modes is missing at Γ and rough near it.
